# Isotope shifts of the vibrations: Sc2SnI8, polymorph F1

The nominal charges in Sc2SnI8 are Sc +3, Sn +2 and I -1.

The state of this polymorph that was run is F1-1.

The modes are from r²SCAN+rVV10, in our DFT code.

Changing an isotope changes the masses and leaves the force constants alone, so the shifts show which atoms each line belongs to. The dynamical matrix was built again from the force constants that were calculated for the vibrations at Γ, with each of the elements below in turn given another mass, and modes were paired by the overlap of their eigenvectors. A star marks a pair whose squared overlap is under 0.7, where the new mass mixes neighbouring modes and the shift means little. The masses are physical constants.

| Element | Usual mass (amu) | Substituted mass (amu) |
| --- | --- | --- |
| Sn | 118.710 | 123.905 |

| cm⁻¹ | Symmetry | Sn's share (%), and shift with ¹²⁴Sn (cm⁻¹) |
| --- | --- | --- |
| 20.7 | Au | 13, -0.06 |
| 21.7 | Ag | 13, -0.06 |
| 24.4 | Au | 9, -0.05 |
| 27.4 | Ag | 2, -0.01 |
| 33.6 | Ag | 27, -0.20 |
| 40.5 | Ag | 8, -0.08 |
| 41.7 | Au | 4, -0.04 |
| 44.2 | Ag | 17, -0.16 |
| 44.9 | Au | 0, 0.00 |
| 46.0 | Ag | 2, -0.02 |
| 48.7 | Au | 15, -0.17 |
| 49.8 | Ag | 1, -0.01 |
| 51.4 | Ag | 0, -0.01 |
| 53.8 | Au | 9, -0.10 |
| 57.0 | Ag | 11, -0.14 |
| 57.6 | Ag | 5, -0.06 |
| 58.7 | Au | 6, -0.08 |
| 59.9 | Au | 7, -0.09 |
| 64.3 | Ag | 28, -0.38 |
| 67.8 | Ag | 15, -0.23 |
| 68.2 | Au | 31, -0.46 |
| 69.1 | Ag | 11, -0.16 |
| 71.5 | Au | 2, -0.03 |
| 72.5 | Au | 1, -0.02 |
| 74.8 | Ag | 7, -0.10 |
| 77.4 | Au | 11, -0.20 |
| 78.4 | Au | 17, -0.27 |
| 80.0 | Au | 2, -0.03 |
| 81.3 | Ag | 7, -0.12 |
| 83.9 | Ag | 2, -0.03 |
| 85.2 | Ag | 1, -0.02 |
| 88.3 | Ag | 6, -0.13 |
| 88.9 | Au | 3, -0.07 |
| 88.9 | Ag | 8, -0.13 |
| 89.2 | Au | 6, -0.11 |
| 90.8 | Ag | 0, -0.01 |
| 97.0 | Au | 1, -0.02 |
| 97.7 | Ag | 6, -0.13 |
| 98.3 | Au | 1, -0.03 |
| 99.4 | Ag | 1, -0.03 |
| 100.5 | Au | 1, -0.02 |
| 103.1 | Au | 32, -0.68 |
| 106.2 | Ag | 26, -0.57 |
| 115.5 | Ag | 45, -1.10 |
| 117.3 | Au | 40, -0.99 |
| 118.5 | Ag | 5, -0.13 |
| 118.9 | Au | 1, -0.02 |
| 120.7 | Ag | 0, -0.01 |
| 122.2 | Au | 0, 0.00 |
| 126.7 | Ag | 34, -0.89 |
| 129.7 | Au | 46, -1.25 |
| 165.5 | Au | 1, -0.04 |
| 166.8 | Ag | 1, -0.04 |
| 188.3 | Au | 3, -0.11 |
| 201.3 | Au | 2, -0.08 |
| 201.6 | Ag | 5, -0.21 |
| 205.2 | Ag | 2, -0.07 |
| 206.0 | Au | 5, -0.23 |
| 213.2 | Ag | 1, -0.03 |
| 230.2 | Ag | 1, -0.06 |
| 237.1 | Ag | 1, -0.03 |
| 238.6 | Au | 1, -0.03 |
| 244.7 | Au | 0, -0.02 |

For a small change of mass, or a mode that the element dominates, and unless the mode mixes with a near one of its own symmetry, a shift is close to ω[√(1 − s(1 − m/m′)) − 1], where m and m′ are the two masses and s is the element's share of the kinetic energy. That is exact for a diatomic molecule, and for any mode to first order in the change of mass. For the mode at 130 cm⁻¹ (Au) with ¹²⁴Sn that is 129.7 × [√(1 − 0.459 × 0.0419) − 1] = -1.25 cm⁻¹, against -1.25 from the whole matrix. The shifts are harmonic, and leave out the change of volume and the disorder of a mixture of isotopes.

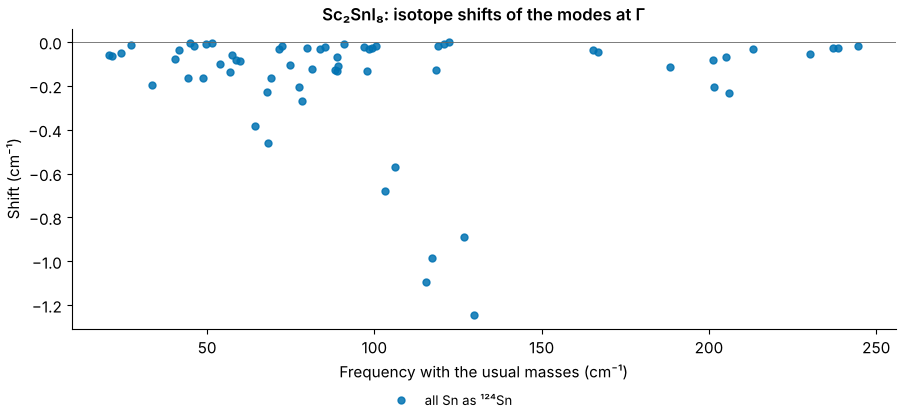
How far each real mode at Γ of polymorph F1 of Sc2SnI8 moves when all atoms of one element are given another isotope's mass.
